# The melt: density, structure, diffusion, conductivity and viscosity: Si3SnGeO9, polymorph F1

The nominal charges in Si3SnGeO9 are Si +4, Sn +2, Ge +4 and O -2.

Classical molecular dynamics of the melt in a learned interatomic potential, with diffusion from mean squared displacements and viscosity from the Green–Kubo relation. A melt has no memory of a polymorph, so this holds for the composition. The box holds 336 atoms for 82 ps, so the melt cannot part into two liquids or lose a gas as a real one might, and diffusion in so small a box is somewhat too slow. The nuclei are classical, and the potential has no explicit electrons.

A box of 336 atoms was melted at 3760 K and drawn out into a cube. Copies were run at 1.05, 1.2 and 1.35 times 2730 K, a working value that was set from the runs on polymorph F1 and is not a melting point. Each settled for 12 ps and was measured for 20 ps at zero pressure, and then ran for 50 ps at its mean volume with a weak thermostat. The time step was 2 fs.

A run is left out if it swelled to over 2.5 times the volume of the crystal at rest, as when something boils off, or if its volume drifted steadily by over 6% from the first three tenths of the measured stretch to the last three. So is any run hotter than one that swelled.

| T (K) | Volume over the crystal's | Drift (%) | Kept |
| --- | --- | --- | --- |
| 2870 | 1.16 ± 0.01 | 0.5 | yes |
| 3280 | 1.18 ± 0.01 | -2.3 | yes |
| 3690 | 1.22 ± 0.01 | -0.7 | yes |

## Density and heat capacity

The enthalpy is measured from the crystal at rest, whose volume is 14.48 Å³ per atom. Errors are from five blocks, and are doubled, since a melt's blocks are correlated. The density is 1.66054 × 29.970/V, where 29.970 is the mean atomic mass.

| T set (K) | T found (K) | Enthalpy (meV/atom) | V (Å³/atom) | Density (g/cm³) |
| --- | --- | --- | --- | --- |
| 2870 | 2829 | 889.7 ± 26.2 | 16.75 ± 0.07 | 2.971 ± 0.012 |
| 3280 | 3296 | 1051.1 ± 8.4 | 17.05 ± 0.19 | 2.919 ± 0.033 |
| 3690 | 3641 | 1207.6 ± 44.2 | 17.65 ± 0.11 | 2.820 ± 0.018 |

A melt that is still settling, or boiling, shows a drift. These are successive tenths of each measured stretch, as the enthalpy and V.

| Tenth | 2870 K | 3280 K | 3690 K |
| --- | --- | --- | --- |
| 1 | 952.4, 16.67 | 1028.4, 17.07 | 1292.9, 17.94 |
| 2 | 917.8, 16.77 | 1063.4, 17.18 | 1292.8, 17.75 |
| 3 | 906.5, 16.74 | 1045.2, 17.54 | 1251.1, 17.40 |
| 4 | 899.9, 16.75 | 1047.1, 17.13 | 1148.4, 17.77 |
| 5 | 855.8, 16.72 | 1056.3, 16.84 | 1153.9, 17.53 |
| 6 | 882.9, 16.71 | 1046.7, 17.19 | 1217.8, 17.60 |
| 7 | 877.5, 16.69 | 1070.1, 16.95 | 1219.0, 17.79 |
| 8 | 867.9, 16.67 | 1064.3, 17.13 | 1111.5, 17.30 |
| 9 | 864.7, 16.79 | 1031.9, 16.69 | 1171.2, 17.80 |
| 10 | 871.3, 16.98 | 1057.8, 16.79 | 1217.4, 17.62 |

A straight line's slope is Σ (T − T̄) y / Σ (T − T̄)², with the temperatures found, and its error is from the points' errors or their scatter, whichever is larger. With y = ln V the expansion is 20.94/332153 = 63 ± 17 × 10⁻⁶/K, and with y the enthalpy the heat capacity is 129180/332153 = 0.3889 meV/K per atom, or 4.51 ± 0.71 k.

## Structure

g(r) is the density of one element's atoms at a distance r from another's, over their mean density. It was gathered in steps of 0.05 Å, and is printed in steps of 0.1 Å from the first that isn't empty.

At 2870 K:

| r (Å) | O–O | O–Si | O–Ge | O–Sn | Si–Si | Si–Ge | Si–Sn | Ge–Ge | Ge–Sn | Sn–Sn |
| --- | --- | --- | --- | --- | --- | --- | --- | --- | --- | --- |
| 1.35 | 0 | 0.03 | 0 | 0 | 0 | 0 | 0 | 0 | 0 | 0 |
| 1.45 | 0 | 1.61 | 0.02 | 0 | 0 | 0 | 0 | 0 | 0 | 0 |
| 1.55 | 0 | 8.92 | 0.95 | 0 | 0 | 0 | 0 | 0 | 0 | 0 |
| 1.65 | 0 | 11.50 | 5.15 | 0.01 | 0 | 0 | 0 | 0 | 0 | 0 |
| 1.75 | 0 | 5.82 | 8.09 | 0.31 | 0 | 0 | 0 | 0 | 0 | 0 |
| 1.85 | 0 | 1.83 | 5.38 | 1.59 | 0 | 0 | 0 | 0 | 0 | 0 |
| 1.95 | 0 | 0.49 | 2.31 | 2.73 | 0 | 0 | 0 | 0 | 0 | 0 |
| 2.05 | 0.02 | 0.13 | 1.00 | 2.73 | 0 | 0 | 0 | 0 | 0 | 0 |
| 2.15 | 0.11 | 0.04 | 0.41 | 2.02 | 0.01 | 0 | 0 | 0 | 0 | 0 |
| 2.25 | 0.40 | 0.03 | 0.21 | 1.34 | 0.05 | 0 | 0 | 0 | 0 | 0 |
| 2.35 | 0.93 | 0.02 | 0.17 | 0.93 | 0.09 | 0.05 | 0 | 0 | 0 | 0 |
| 2.45 | 1.74 | 0.03 | 0.16 | 0.69 | 0.15 | 0.08 | 0.01 | 0.02 | 0.01 | 0.02 |
| 2.55 | 2.45 | 0.04 | 0.14 | 0.58 | 0.17 | 0.24 | 0.03 | 0.17 | 0.06 | 0.02 |
| 2.65 | 2.80 | 0.06 | 0.18 | 0.54 | 0.42 | 0.45 | 0.12 | 0.33 | 0.10 | 0.07 |
| 2.75 | 2.65 | 0.12 | 0.24 | 0.55 | 1.07 | 0.76 | 0.21 | 0.66 | 0.22 | 0.21 |
| 2.85 | 2.17 | 0.17 | 0.27 | 0.55 | 1.87 | 1.40 | 0.45 | 0.93 | 0.40 | 0.18 |
| 2.95 | 1.63 | 0.26 | 0.37 | 0.55 | 2.89 | 2.09 | 0.67 | 1.46 | 0.61 | 0.31 |
| 3.05 | 1.19 | 0.36 | 0.46 | 0.58 | 3.59 | 2.70 | 0.94 | 1.84 | 0.81 | 0.57 |
| 3.15 | 0.87 | 0.48 | 0.50 | 0.66 | 3.34 | 2.80 | 1.33 | 1.73 | 1.19 | 0.81 |
| 3.25 | 0.72 | 0.66 | 0.65 | 0.65 | 2.13 | 2.40 | 1.54 | 2.13 | 1.39 | 1.08 |
| 3.35 | 0.62 | 0.77 | 0.78 | 0.73 | 1.16 | 1.68 | 1.72 | 1.62 | 1.68 | 1.23 |
| 3.45 | 0.59 | 0.94 | 0.86 | 0.79 | 0.42 | 0.91 | 1.75 | 1.03 | 1.83 | 1.31 |
| 3.55 | 0.60 | 1.10 | 0.95 | 0.83 | 0.21 | 0.52 | 1.51 | 0.90 | 1.71 | 1.40 |
| 3.65 | 0.59 | 1.25 | 0.99 | 0.86 | 0.15 | 0.40 | 1.35 | 0.66 | 1.58 | 1.58 |
| 3.75 | 0.63 | 1.40 | 1.09 | 0.98 | 0.21 | 0.36 | 1.03 | 0.56 | 1.67 | 1.41 |
| 3.85 | 0.62 | 1.48 | 1.24 | 1.00 | 0.28 | 0.39 | 0.99 | 0.57 | 1.21 | 1.25 |
| 3.95 | 0.68 | 1.63 | 1.33 | 1.02 | 0.37 | 0.50 | 0.93 | 0.61 | 1.17 | 1.23 |
| 4.05 | 0.70 | 1.68 | 1.44 | 1.10 | 0.49 | 0.62 | 0.93 | 0.59 | 1.20 | 1.27 |
| 4.15 | 0.75 | 1.66 | 1.46 | 1.16 | 0.56 | 0.71 | 0.99 | 0.63 | 1.04 | 1.24 |
| 4.25 | 0.80 | 1.47 | 1.42 | 1.17 | 0.75 | 0.85 | 0.90 | 0.80 | 1.06 | 1.07 |
| 4.35 | 0.88 | 1.29 | 1.33 | 1.26 | 0.84 | 0.84 | 0.95 | 0.74 | 0.96 | 1.25 |
| 4.45 | 0.94 | 1.09 | 1.24 | 1.25 | 0.91 | 0.95 | 1.02 | 0.90 | 1.05 | 0.90 |
| 4.55 | 1.03 | 0.92 | 1.09 | 1.25 | 1.04 | 1.02 | 1.04 | 0.88 | 0.97 | 0.95 |
| 4.65 | 1.09 | 0.78 | 0.96 | 1.22 | 1.11 | 1.10 | 0.96 | 1.12 | 0.95 | 0.79 |
| 4.75 | 1.17 | 0.72 | 0.87 | 1.16 | 1.17 | 1.08 | 1.04 | 0.90 | 0.98 | 0.95 |
| 4.85 | 1.24 | 0.69 | 0.82 | 1.05 | 1.22 | 1.13 | 1.08 | 1.06 | 0.92 | 0.79 |
| 4.95 | 1.28 | 0.71 | 0.81 | 1.03 | 1.28 | 1.17 | 1.09 | 0.96 | 1.09 | 0.80 |
| 5.05 | 1.30 | 0.71 | 0.80 | 1.01 | 1.27 | 1.18 | 1.13 | 1.08 | 0.99 | 0.82 |
| 5.15 | 1.28 | 0.75 | 0.79 | 1.00 | 1.32 | 1.23 | 1.10 | 1.02 | 0.95 | 0.89 |
| 5.25 | 1.22 | 0.79 | 0.81 | 0.97 | 1.29 | 1.20 | 1.13 | 1.12 | 0.98 | 0.80 |
| 5.35 | 1.16 | 0.82 | 0.88 | 0.95 | 1.20 | 1.18 | 1.14 | 1.06 | 1.02 | 0.83 |
| 5.45 | 1.10 | 0.89 | 0.91 | 0.93 | 1.22 | 1.22 | 1.11 | 1.19 | 0.88 | 0.75 |
| 5.55 | 0.98 | 0.92 | 0.94 | 0.95 | 1.15 | 1.11 | 1.17 | 1.11 | 0.94 | 0.87 |
| 5.65 | 0.94 | 0.96 | 0.99 | 0.95 | 1.07 | 1.14 | 1.12 | 1.27 | 0.97 | 0.81 |
| 5.75 | 0.91 | 1.01 | 1.00 | 0.96 | 0.99 | 1.11 | 1.17 | 1.14 | 1.01 | 0.82 |
| 5.85 | 0.87 | 1.07 | 0.99 | 0.99 | 0.90 | 1.00 | 1.15 | 1.12 | 0.98 | 0.74 |
| 5.95 | 0.86 | 1.10 | 1.04 | 1.00 | 0.81 | 0.94 | 1.10 | 1.05 | 1.01 | 0.80 |

At 3280 K:

| r (Å) | O–O | O–Si | O–Ge | O–Sn | Si–Si | Si–Ge | Si–Sn | Ge–Ge | Ge–Sn | Sn–Sn |
| --- | --- | --- | --- | --- | --- | --- | --- | --- | --- | --- |
| 1.35 | 0 | 0.04 | 0 | 0 | 0 | 0 | 0 | 0 | 0 | 0 |
| 1.45 | 0 | 1.90 | 0.05 | 0 | 0 | 0 | 0 | 0 | 0 | 0 |
| 1.55 | 0 | 8.52 | 1.05 | 0 | 0 | 0 | 0 | 0 | 0 | 0 |
| 1.65 | 0 | 10.68 | 4.71 | 0.02 | 0 | 0 | 0 | 0 | 0 | 0 |
| 1.75 | 0 | 6.09 | 6.75 | 0.32 | 0 | 0 | 0 | 0 | 0 | 0 |
| 1.85 | 0 | 2.25 | 4.98 | 1.76 | 0 | 0 | 0 | 0 | 0 | 0 |
| 1.95 | 0.01 | 0.72 | 2.68 | 2.83 | 0 | 0 | 0 | 0 | 0 | 0 |
| 2.05 | 0.04 | 0.24 | 1.23 | 2.85 | 0 | 0 | 0 | 0 | 0 | 0 |
| 2.15 | 0.16 | 0.11 | 0.59 | 2.18 | 0.01 | 0.01 | 0 | 0 | 0 | 0 |
| 2.25 | 0.48 | 0.06 | 0.33 | 1.48 | 0.05 | 0.03 | 0 | 0.02 | 0 | 0 |
| 2.35 | 1.04 | 0.04 | 0.27 | 1.00 | 0.10 | 0.05 | 0 | 0.02 | 0 | 0 |
| 2.45 | 1.71 | 0.06 | 0.23 | 0.77 | 0.17 | 0.20 | 0.03 | 0.11 | 0.01 | 0 |
| 2.55 | 2.37 | 0.08 | 0.24 | 0.64 | 0.27 | 0.29 | 0.06 | 0.23 | 0.03 | 0 |
| 2.65 | 2.64 | 0.11 | 0.26 | 0.63 | 0.72 | 0.42 | 0.17 | 0.16 | 0.09 | 0.09 |
| 2.75 | 2.57 | 0.16 | 0.28 | 0.56 | 1.30 | 0.87 | 0.36 | 0.55 | 0.28 | 0.20 |
| 2.85 | 2.17 | 0.23 | 0.34 | 0.55 | 2.22 | 1.42 | 0.59 | 0.69 | 0.53 | 0.26 |
| 2.95 | 1.70 | 0.33 | 0.42 | 0.60 | 3.03 | 1.92 | 0.81 | 1.03 | 0.80 | 0.42 |
| 3.05 | 1.27 | 0.47 | 0.50 | 0.60 | 3.39 | 2.42 | 1.08 | 1.28 | 1.02 | 0.41 |
| 3.15 | 0.95 | 0.60 | 0.63 | 0.64 | 3.02 | 2.52 | 1.34 | 1.61 | 1.16 | 0.79 |
| 3.25 | 0.78 | 0.70 | 0.68 | 0.68 | 2.04 | 2.17 | 1.63 | 1.44 | 1.82 | 0.84 |
| 3.35 | 0.68 | 0.84 | 0.77 | 0.72 | 1.00 | 1.89 | 1.80 | 1.51 | 1.62 | 1.05 |
| 3.45 | 0.62 | 0.96 | 0.87 | 0.76 | 0.48 | 1.09 | 1.81 | 1.26 | 2.06 | 1.04 |
| 3.55 | 0.63 | 1.08 | 0.93 | 0.81 | 0.24 | 0.71 | 1.61 | 1.15 | 1.78 | 1.56 |
| 3.65 | 0.60 | 1.18 | 1.02 | 0.87 | 0.23 | 0.60 | 1.34 | 0.79 | 1.69 | 1.53 |
| 3.75 | 0.63 | 1.31 | 1.11 | 0.92 | 0.26 | 0.51 | 1.08 | 0.65 | 1.50 | 1.48 |
| 3.85 | 0.63 | 1.41 | 1.24 | 1.01 | 0.33 | 0.52 | 0.93 | 0.73 | 1.32 | 1.41 |
| 3.95 | 0.69 | 1.52 | 1.25 | 1.03 | 0.44 | 0.56 | 0.89 | 0.57 | 1.32 | 1.37 |
| 4.05 | 0.72 | 1.57 | 1.34 | 1.06 | 0.54 | 0.61 | 0.90 | 0.74 | 1.10 | 1.30 |
| 4.15 | 0.77 | 1.55 | 1.41 | 1.11 | 0.62 | 0.72 | 0.77 | 0.72 | 1.25 | 1.20 |
| 4.25 | 0.82 | 1.44 | 1.44 | 1.17 | 0.75 | 0.72 | 0.87 | 0.80 | 1.01 | 1.15 |
| 4.35 | 0.87 | 1.29 | 1.33 | 1.22 | 0.82 | 0.83 | 0.84 | 0.76 | 1.09 | 0.98 |
| 4.45 | 0.94 | 1.10 | 1.23 | 1.25 | 0.94 | 0.89 | 0.85 | 0.94 | 1.01 | 1.03 |
| 4.55 | 1.03 | 0.95 | 1.06 | 1.24 | 1.00 | 0.95 | 0.86 | 0.93 | 0.98 | 0.95 |
| 4.65 | 1.08 | 0.81 | 1.00 | 1.20 | 1.07 | 0.98 | 0.92 | 0.88 | 0.99 | 1.06 |
| 4.75 | 1.14 | 0.76 | 0.91 | 1.15 | 1.13 | 1.07 | 0.99 | 1.07 | 1.04 | 1.06 |
| 4.85 | 1.20 | 0.73 | 0.88 | 1.07 | 1.21 | 1.10 | 0.97 | 1.00 | 0.99 | 0.92 |
| 4.95 | 1.22 | 0.73 | 0.82 | 1.01 | 1.17 | 1.09 | 1.00 | 1.04 | 1.02 | 0.95 |
| 5.05 | 1.24 | 0.74 | 0.82 | 1.01 | 1.17 | 1.15 | 0.94 | 1.14 | 1.07 | 0.85 |
| 5.15 | 1.23 | 0.76 | 0.81 | 0.95 | 1.26 | 1.11 | 0.99 | 1.07 | 0.94 | 0.95 |
| 5.25 | 1.19 | 0.79 | 0.86 | 0.92 | 1.27 | 1.15 | 1.02 | 1.10 | 1.09 | 0.90 |
| 5.35 | 1.14 | 0.84 | 0.87 | 0.94 | 1.18 | 1.19 | 1.10 | 1.08 | 1.09 | 0.92 |
| 5.45 | 1.09 | 0.88 | 0.89 | 0.92 | 1.18 | 1.19 | 1.11 | 1.08 | 0.99 | 0.89 |
| 5.55 | 1.03 | 0.93 | 0.91 | 0.93 | 1.17 | 1.14 | 1.09 | 1.22 | 1.11 | 0.95 |
| 5.65 | 0.97 | 0.98 | 0.98 | 0.94 | 1.11 | 1.10 | 1.08 | 1.10 | 1.07 | 0.87 |
| 5.75 | 0.93 | 1.00 | 0.97 | 0.93 | 1.02 | 1.03 | 1.09 | 1.08 | 1.10 | 0.88 |
| 5.85 | 0.91 | 1.05 | 1.01 | 0.95 | 0.96 | 0.99 | 1.09 | 1.13 | 0.93 | 0.84 |
| 5.95 | 0.89 | 1.08 | 1.01 | 0.96 | 0.89 | 0.99 | 1.11 | 0.94 | 1.00 | 0.90 |

At 3690 K:

| r (Å) | O–O | O–Si | O–Ge | O–Sn | Si–Si | Si–Ge | Si–Sn | Ge–Ge | Ge–Sn | Sn–Sn |
| --- | --- | --- | --- | --- | --- | --- | --- | --- | --- | --- |
| 1.15 | 0.01 | 0 | 0 | 0 | 0 | 0 | 0 | 0 | 0 | 0 |
| 1.25 | 0.03 | 0 | 0 | 0 | 0 | 0 | 0 | 0 | 0 | 0 |
| 1.35 | 0.01 | 0.09 | 0 | 0 | 0 | 0 | 0 | 0 | 0 | 0 |
| 1.45 | 0.01 | 2.13 | 0.05 | 0 | 0 | 0 | 0 | 0 | 0 | 0 |
| 1.55 | 0 | 8.40 | 1.11 | 0 | 0 | 0 | 0 | 0 | 0 | 0 |
| 1.65 | 0 | 9.91 | 4.49 | 0.04 | 0 | 0 | 0 | 0 | 0 | 0 |
| 1.75 | 0 | 6.31 | 5.97 | 0.50 | 0 | 0 | 0 | 0 | 0 | 0 |
| 1.85 | 0 | 2.64 | 4.85 | 1.64 | 0 | 0 | 0 | 0 | 0 | 0 |
| 1.95 | 0.02 | 0.96 | 2.76 | 2.63 | 0 | 0 | 0 | 0 | 0 | 0 |
| 2.05 | 0.06 | 0.41 | 1.45 | 2.77 | 0 | 0 | 0 | 0 | 0 | 0 |
| 2.15 | 0.22 | 0.19 | 0.76 | 2.23 | 0.02 | 0 | 0 | 0 | 0 | 0 |
| 2.25 | 0.58 | 0.10 | 0.46 | 1.56 | 0.09 | 0.04 | 0 | 0.05 | 0 | 0 |
| 2.35 | 1.08 | 0.09 | 0.32 | 1.15 | 0.18 | 0.09 | 0.02 | 0.07 | 0.02 | 0.02 |
| 2.45 | 1.71 | 0.09 | 0.31 | 0.86 | 0.28 | 0.19 | 0.01 | 0.15 | 0.07 | 0 |
| 2.55 | 2.20 | 0.10 | 0.29 | 0.71 | 0.47 | 0.33 | 0.07 | 0.16 | 0.10 | 0.04 |
| 2.65 | 2.52 | 0.14 | 0.32 | 0.63 | 0.79 | 0.63 | 0.20 | 0.45 | 0.15 | 0.15 |
| 2.75 | 2.44 | 0.19 | 0.34 | 0.62 | 1.37 | 0.89 | 0.39 | 0.53 | 0.23 | 0.21 |
| 2.85 | 2.15 | 0.26 | 0.43 | 0.61 | 2.02 | 1.27 | 0.59 | 0.74 | 0.53 | 0.29 |
| 2.95 | 1.72 | 0.35 | 0.47 | 0.61 | 2.83 | 1.88 | 0.85 | 1.08 | 0.75 | 0.50 |
| 3.05 | 1.34 | 0.45 | 0.47 | 0.64 | 3.19 | 2.22 | 1.07 | 1.55 | 0.87 | 0.67 |
| 3.15 | 1.05 | 0.60 | 0.55 | 0.66 | 2.82 | 2.34 | 1.34 | 1.56 | 1.12 | 0.91 |
| 3.25 | 0.85 | 0.73 | 0.63 | 0.66 | 2.10 | 2.18 | 1.73 | 1.52 | 1.36 | 0.98 |
| 3.35 | 0.74 | 0.85 | 0.73 | 0.74 | 1.28 | 1.70 | 1.68 | 1.75 | 1.37 | 1.55 |
| 3.45 | 0.68 | 0.96 | 0.84 | 0.74 | 0.65 | 1.23 | 1.69 | 1.43 | 1.45 | 1.51 |
| 3.55 | 0.65 | 1.09 | 0.90 | 0.80 | 0.40 | 0.82 | 1.64 | 1.07 | 1.50 | 1.30 |
| 3.65 | 0.64 | 1.18 | 0.99 | 0.82 | 0.31 | 0.66 | 1.31 | 0.92 | 1.57 | 1.43 |
| 3.75 | 0.65 | 1.29 | 1.09 | 0.85 | 0.31 | 0.61 | 1.17 | 0.87 | 1.36 | 1.66 |
| 3.85 | 0.68 | 1.42 | 1.20 | 0.98 | 0.38 | 0.54 | 1.00 | 0.83 | 1.22 | 1.32 |
| 3.95 | 0.69 | 1.48 | 1.28 | 1.00 | 0.49 | 0.55 | 0.90 | 0.72 | 1.23 | 1.55 |
| 4.05 | 0.72 | 1.54 | 1.33 | 1.04 | 0.58 | 0.65 | 0.90 | 0.79 | 1.09 | 1.30 |
| 4.15 | 0.76 | 1.49 | 1.35 | 1.12 | 0.68 | 0.69 | 0.84 | 0.71 | 1.07 | 1.31 |
| 4.25 | 0.80 | 1.44 | 1.34 | 1.18 | 0.72 | 0.73 | 0.93 | 0.86 | 1.00 | 1.17 |
| 4.35 | 0.89 | 1.29 | 1.25 | 1.18 | 0.80 | 0.84 | 0.89 | 0.89 | 0.94 | 1.07 |
| 4.45 | 0.93 | 1.15 | 1.20 | 1.21 | 0.89 | 0.86 | 0.81 | 0.86 | 1.00 | 1.01 |
| 4.55 | 1.00 | 1.00 | 1.12 | 1.20 | 0.95 | 0.93 | 0.87 | 0.93 | 0.93 | 1.04 |
| 4.65 | 1.07 | 0.87 | 1.02 | 1.16 | 1.08 | 1.02 | 0.86 | 0.95 | 1.03 | 1.00 |
| 4.75 | 1.13 | 0.81 | 0.92 | 1.15 | 1.10 | 1.04 | 0.95 | 1.03 | 0.99 | 1.01 |
| 4.85 | 1.17 | 0.77 | 0.90 | 1.10 | 1.13 | 1.08 | 0.89 | 1.04 | 0.91 | 1.05 |
| 4.95 | 1.22 | 0.76 | 0.86 | 1.05 | 1.21 | 1.10 | 0.97 | 0.99 | 1.02 | 0.90 |
| 5.05 | 1.23 | 0.75 | 0.85 | 1.00 | 1.19 | 1.18 | 1.01 | 1.04 | 1.06 | 0.97 |
| 5.15 | 1.23 | 0.78 | 0.86 | 0.99 | 1.21 | 1.18 | 1.00 | 1.01 | 1.03 | 1.00 |
| 5.25 | 1.19 | 0.80 | 0.89 | 0.94 | 1.20 | 1.21 | 1.06 | 1.05 | 0.91 | 0.94 |
| 5.35 | 1.14 | 0.84 | 0.88 | 0.92 | 1.21 | 1.13 | 1.06 | 1.09 | 0.97 | 0.98 |
| 5.45 | 1.09 | 0.88 | 0.88 | 0.93 | 1.22 | 1.21 | 1.07 | 1.02 | 1.00 | 0.90 |
| 5.55 | 1.04 | 0.93 | 0.95 | 0.91 | 1.15 | 1.16 | 1.06 | 1.06 | 1.01 | 0.89 |
| 5.65 | 0.98 | 0.96 | 0.92 | 0.94 | 1.13 | 1.14 | 1.09 | 0.95 | 1.03 | 0.92 |
| 5.75 | 0.94 | 1.00 | 0.97 | 0.95 | 1.03 | 1.10 | 1.07 | 1.04 | 1.05 | 0.96 |
| 5.85 | 0.92 | 1.03 | 0.99 | 0.94 | 1.00 | 1.03 | 1.10 | 0.85 | 1.10 | 0.93 |
| 5.95 | 0.91 | 1.07 | 1.03 | 0.96 | 0.90 | 1.02 | 1.07 | 0.90 | 1.01 | 0.88 |

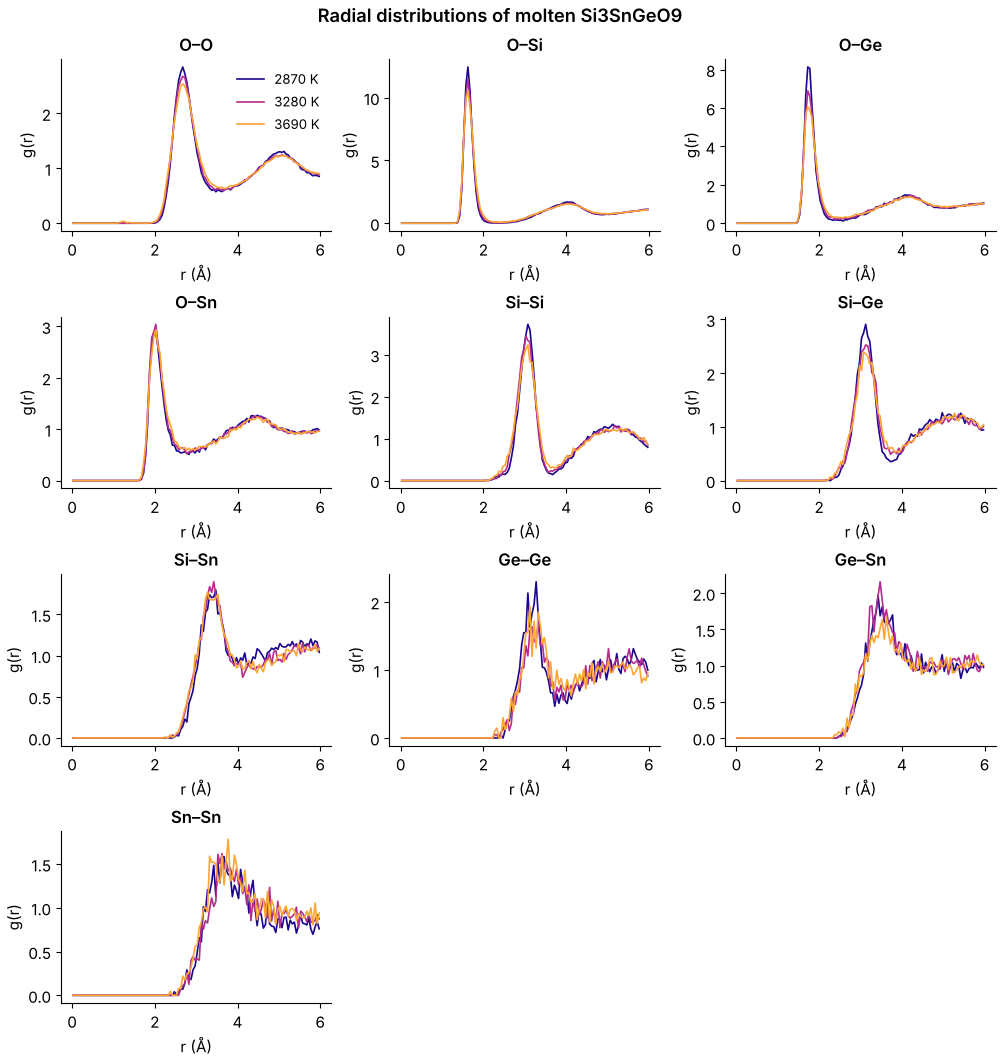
The radial distribution of each pair of elements in molten Si3SnGeO9, at 2870, 3280 and 3690 K.

The number of neighbours is the integral of 4πr²ρ g(r) out to the minimum after the first peak, on the finer steps. A peak under 0.8 doesn't count, and a pair is left out unless g(r), smoothed, then falls to under 1 and under 0.6 of the peak within the range gathered.

| T (K) | Pair | Peak (Å) | Height | Minimum (Å) | Of the second round the first | Of the first round the second |
| --- | --- | --- | --- | --- | --- | --- |
| 2870 | O–O | 2.68 | 2.8 | 3.60 | 7.45 | 7.45 |
| 3280 | O–O | 2.68 | 2.7 | 3.70 | 7.85 | 7.85 |
| 3690 | O–O | 2.68 | 2.5 | 3.70 | 7.72 | 7.72 |
| 2870 | O–Si | 1.62 | 12.4 | 2.40 | 1.34 | 4.01 |
| 3280 | O–Si | 1.62 | 11.5 | 2.40 | 1.34 | 4.01 |
| 3690 | O–Si | 1.62 | 10.5 | 2.45 | 1.34 | 4.01 |
| 2870 | O–Ge | 1.73 | 8.1 | 2.60 | 0.42 | 3.78 |
| 3280 | O–Ge | 1.73 | 6.9 | 2.50 | 0.40 | 3.59 |
| 3690 | O–Ge | 1.73 | 6.1 | 2.60 | 0.40 | 3.56 |
| 2870 | O–Sn | 2.02 | 2.9 | 2.75 | 0.34 | 3.06 |
| 3280 | O–Sn | 2.02 | 3.0 | 2.85 | 0.38 | 3.44 |
| 3690 | O–Sn | 2.02 | 2.9 | 2.90 | 0.39 | 3.54 |
| 2870 | Si–Si | 3.08 | 3.7 | 3.70 | 2.67 | 2.67 |
| 3280 | Si–Si | 3.03 | 3.4 | 3.65 | 2.64 | 2.64 |
| 3690 | Si–Si | 3.08 | 3.2 | 3.75 | 2.69 | 2.69 |
| 2870 | Si–Ge | 3.12 | 2.9 | 3.80 | 0.89 | 2.66 |
| 3280 | Si–Ge | 3.12 | 2.5 | 3.80 | 0.90 | 2.69 |
| 3690 | Si–Ge | 3.08 | 2.4 | 3.90 | 0.91 | 2.72 |
| 2870 | Si–Sn | 3.48 | 1.8 | 4.30 | 1.18 | 3.54 |
| 3280 | Si–Sn | 3.43 | 1.9 | 4.20 | 1.09 | 3.28 |
| 3690 | Si–Sn | 3.28 | 1.8 | 4.55 | 1.37 | 4.11 |
| 2870 | Ge–Ge | 3.28 | 2.3 | 3.80 | 0.77 | 0.77 |
| 3280 | Ge–Ge | 3.33 | 1.7 | 3.95 | 0.77 | 0.77 |
| 3690 | Ge–Ge | 3.33 | 1.8 | 4.10 | 0.93 | 0.93 |
| 2870 | Ge–Sn | 3.43 | 2.0 | 5.50 | 2.83 | 2.83 |
| 2870 | Sn–Sn | 3.68 | 1.6 | 5.85 | 3.00 | 3.00 |
| 3280 | Sn–Sn | 3.62 | 1.6 | 5.80 | 3.05 | 3.05 |
| 3690 | Sn–Sn | 3.33 | 1.6 | 5.55 | 2.73 | 2.73 |

The same integral, out to about a covalent bond's length, shows bonds between elements that were given negative nominal charges, which those charges don't allow for. The crystal's are counted for as many atoms. All runs began from one melt, so any beyond the crystal's may have formed while that was made.

| T (K) | Pair | Within (Å) | Bonds in the box |
| --- | --- | --- | --- |
| crystal at rest | O–O | 1.70 | 0.0 |
| 3690 | O–O | 1.70 | 0.6 |

## Diffusion

The mean squared displacement of O, in Å²:

| Time (ps) | 2870 K | 3280 K | 3690 K |
| --- | --- | --- | --- |
| 0.1 | 0.70 | 0.82 | 1.01 |
| 0.2 | 1.06 | 1.28 | 1.68 |
| 0.3 | 1.24 | 1.57 | 2.17 |
| 0.4 | 1.33 | 1.77 | 2.58 |
| 0.7 | 1.43 | 2.17 | 3.52 |
| 1.2 | 1.62 | 2.73 | 4.93 |
| 1.9 | 1.89 | 3.50 | 6.81 |
| 3.1 | 2.26 | 4.74 | 9.94 |
| 5.0 | 2.84 | 6.64 | 14.66 |
| 7.5 | 3.56 | 8.93 | 21.38 |
| 10.0 | 4.29 | 11.17 | 27.71 |
| 12.5 | 5.02 | 13.26 | 33.99 |
| 15.0 | 5.90 | 15.30 | 40.84 |
| 17.5 | 6.62 | 17.32 | 47.59 |
| 20.0 | 7.43 | 19.31 | 54.43 |

The mean squared displacement of Si, in Å²:

| Time (ps) | 2870 K | 3280 K | 3690 K |
| --- | --- | --- | --- |
| 0.1 | 0.31 | 0.38 | 0.48 |
| 0.2 | 0.52 | 0.67 | 0.89 |
| 0.3 | 0.63 | 0.85 | 1.19 |
| 0.4 | 0.67 | 0.97 | 1.42 |
| 0.7 | 0.69 | 1.19 | 1.93 |
| 1.2 | 0.77 | 1.48 | 2.67 |
| 1.9 | 0.89 | 1.89 | 3.66 |
| 3.1 | 1.03 | 2.57 | 5.30 |
| 5.0 | 1.29 | 3.62 | 7.90 |
| 7.5 | 1.63 | 4.92 | 11.33 |
| 10.0 | 1.94 | 6.29 | 14.69 |
| 12.5 | 2.26 | 7.44 | 17.93 |
| 15.0 | 2.66 | 8.44 | 21.48 |
| 17.5 | 3.01 | 9.80 | 24.63 |
| 20.0 | 3.27 | 10.67 | 27.76 |

The mean squared displacement of Ge, in Å²:

| Time (ps) | 2870 K | 3280 K | 3690 K |
| --- | --- | --- | --- |
| 0.1 | 0.39 | 0.48 | 0.60 |
| 0.2 | 0.77 | 1.02 | 1.36 |
| 0.3 | 1.03 | 1.42 | 2.02 |
| 0.4 | 1.20 | 1.72 | 2.58 |
| 0.7 | 1.41 | 2.33 | 3.91 |
| 1.2 | 1.64 | 3.11 | 5.95 |
| 1.9 | 2.02 | 4.21 | 8.86 |
| 3.1 | 2.62 | 6.13 | 13.83 |
| 5.0 | 3.42 | 9.10 | 20.60 |
| 7.5 | 4.70 | 13.16 | 30.09 |
| 10.0 | 5.94 | 17.30 | 39.65 |
| 12.5 | 6.95 | 21.46 | 46.79 |
| 15.0 | 8.58 | 24.72 | 54.64 |
| 17.5 | 9.84 | 28.71 | 61.27 |
| 20.0 | 11.33 | 32.00 | 71.29 |

The mean squared displacement of Sn, in Å²:

| Time (ps) | 2870 K | 3280 K | 3690 K |
| --- | --- | --- | --- |
| 0.1 | 0.42 | 0.47 | 0.57 |
| 0.2 | 1.11 | 1.25 | 1.59 |
| 0.3 | 1.69 | 1.96 | 2.59 |
| 0.4 | 2.10 | 2.52 | 3.48 |
| 0.7 | 2.79 | 3.70 | 5.66 |
| 1.2 | 3.67 | 5.19 | 8.73 |
| 1.9 | 4.70 | 7.24 | 12.80 |
| 3.1 | 6.32 | 10.43 | 19.64 |
| 5.0 | 8.89 | 14.58 | 30.04 |
| 7.5 | 12.23 | 19.49 | 44.30 |
| 10.0 | 15.55 | 24.87 | 58.70 |
| 12.5 | 18.29 | 28.87 | 72.76 |
| 15.0 | 21.51 | 34.87 | 85.84 |
| 17.5 | 23.38 | 39.56 | 98.95 |
| 20.0 | 26.92 | 44.30 | 108.62 |

D is a sixth of the slope between a tenth and four tenths of the run, with an error from resampling the atoms. The table has it in 10⁻⁵ cm²/s, which is a tenth of an Å²/ps.

| Element | 2870 K | 3280 K | 3690 K |
| --- | --- | --- | --- |
| O | 0.51 ± 0.06 | 1.40 ± 0.09 | 4.40 ± 0.30 |
| Si | under 0.22 ± 0.04 | 0.79 ± 0.08 | 2.21 ± 0.23 |
| Ge | 0.87 ± 0.26 | 2.55 ± 0.32 | 5.46 ± 1.15 |
| Sn | 1.96 ± 0.35 | 3.32 ± 0.42 | 8.86 ± 1.28 |

At 2870 K some element had moved under 2 Å by the end of that stretch. The melt is then too thick, or too near a glass, for a viscosity from a run this short, and the small values of D are upper limits.

No ionic conductivity is given for a run that isn't fluid, or in which 3% of the anions or more are bonded to one another.

## Ionic conductivity

If the ions moved independently with their nominal charges, σ would be Σ N q² D / (V kT), which is 16.02 S/cm when q is in e, D in Å²/ps, V in Å³ and kT in eV. At 3280 K that is 16.02 × (216 × 2² × 0.1403 + 72 × 4² × 0.0787 + 24 × 4² × 0.2552 + 24 × 2² × 0.3317)/(5729 × 0.2826) = 3.38 S/cm. Ions that are bound in a complex move together and carry less. So the second value uses the growth of the squared total dipole, Σ q r, between 1 and 3 ps, in the place of 6 t Σ N q² D. Its error is from five blocks.

| T (K) | Independent (S/cm) | Dipole's growth over 6 t V (e²/Å ps) | Together (S/cm) |
| --- | --- | --- | --- |
| 3280 | 3.38 ± 0.17 | 2.39e-2 ± 1.29e-3 | 1.35 ± 0.07 |
| 3690 | 7.90 ± 0.50 | 8.63e-2 ± 1.45e-2 | 4.35 ± 0.73 |

## Viscosity

The viscosity is V/kT times the integral of a shear stress's correlation with itself. Five independent shear stresses were followed, each in two halves of the run, and the error is the standard error of those ten. The table has the integral in mPa s against its upper limit.

| Limit (ps) | 2870 K | 3280 K | 3690 K |
| --- | --- | --- | --- |
| 0.2 | 2.88 ± 0.30 | 3.00 ± 0.30 | 2.14 ± 0.08 |
| 0.4 | 4.41 ± 0.58 | 4.63 ± 0.62 | 2.86 ± 0.13 |
| 0.6 | 5.94 ± 0.85 | 6.16 ± 0.89 | 3.52 ± 0.20 |
| 0.8 | 7.41 ± 1.09 | 7.50 ± 1.13 | 4.22 ± 0.28 |
| 1.0 | 8.71 ± 1.31 | 8.61 ± 1.39 | 4.67 ± 0.33 |
| 1.2 | 10.01 ± 1.53 | 9.74 ± 1.65 | 4.92 ± 0.38 |
| 1.4 | 11.28 ± 1.76 | 10.66 ± 1.89 | 5.18 ± 0.45 |
| 1.6 | 12.40 ± 2.00 | 11.35 ± 2.11 | 5.34 ± 0.51 |
| 1.8 | 13.41 ± 2.22 | 12.12 ± 2.29 | 5.54 ± 0.56 |
| 2.0 | 14.44 ± 2.47 | 12.61 ± 2.50 | 5.66 ± 0.65 |
| 2.2 | 15.31 ± 2.64 | 13.17 ± 2.70 | 5.90 ± 0.74 |
| 2.4 | 16.33 ± 2.80 | 13.79 ± 2.91 | 5.98 ± 0.84 |
| 2.6 | 17.22 ± 2.97 | 14.25 ± 3.11 | 6.11 ± 0.96 |
| 2.8 | 17.91 ± 3.16 | 14.74 ± 3.29 | 6.19 ± 1.07 |
| 3.0 | 18.73 ± 3.35 | 15.14 ± 3.52 | 6.18 ± 1.12 |
| 3.2 | 19.61 ± 3.57 | 15.46 ± 3.76 | 6.13 ± 1.23 |
| 3.4 | 20.14 ± 3.80 | 15.89 ± 3.95 | 6.06 ± 1.32 |
| 3.6 | 20.76 ± 3.97 | 16.36 ± 4.20 | 6.10 ± 1.40 |
| 3.8 | 21.47 ± 4.17 | 16.79 ± 4.48 | 6.01 ± 1.42 |
| 4.0 | 21.97 ± 4.35 | 17.19 ± 4.76 | 6.06 ± 1.49 |

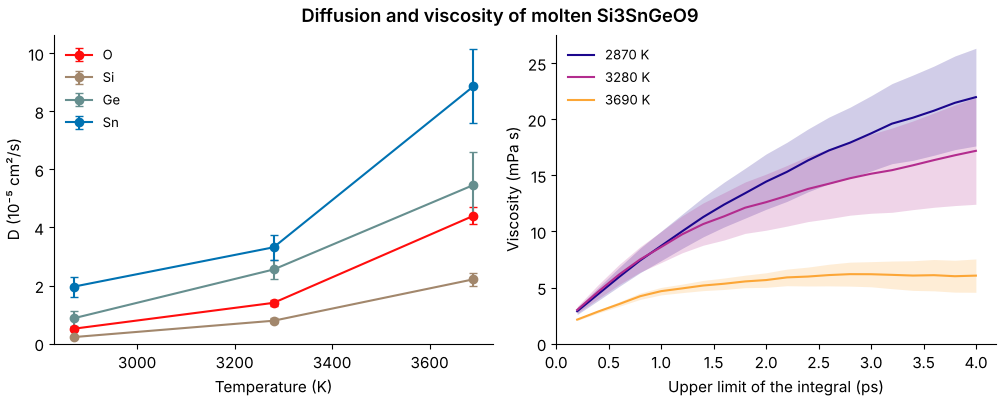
Each element's diffusion coefficient in molten Si3SnGeO9 against temperature (left), and the Green–Kubo integral of its shear stress with its standard error (right). Its noise grows with the limit, so a viscosity is read from the first stretch that rises by under 15%, if there is one, and leaves out any later drift.

Noise grows with the limit, so the value taken is the mean over the first stretch, from 0.6, 1, 1.4 or 2 ps to twice that, in which the integral rises by under 15%. Half that stretch's change is added to its error in quadrature. Failing such a stretch the last is used, and gives only a lower limit if the rise is larger than the error. At 2870 K it is not resolved. At 3280 K it is 15.04 ± 4.24 mPa s, from 2 to 4 ps. At 3690 K it is 6.03 ± 1.13 mPa s, from 2 to 4 ps.

Further known sources of error: the dynamics' short sampling or drift.
